# The statistical mechanics of BaZn3Au5

BaZn3Au5 is treated as an alloy, with no charges. This works out the orderings within each of its polymorphs, which polymorph is lowest at each temperature, and whether it would split into other compounds. These energies come from a learned interatomic potential, not from DFT, and are for static structures at zero pressure. Heights are in meV per atom above the lowest state that the search found. A structure is given by its space group, its conventional cell in Å and degrees, and one atom of each site, with its Wyckoff position and fractional coordinates. Wave vectors and meshes refer to the primitive cell that was calculated, which isn't always the one printed. An atom's neighbours are those within 1.2 times the distance of its nearest, with each distance scaled by the two atoms' covalent radii, and any within the sum of those radii.

## Framework F1

Framework F1 was taken from state S2. In its cell of 36 atoms, Zn and Au share sites, which gives 225792840 arrangements. With the shared sites taken as alike it has space group P4/mnc, and 32 symmetry operations map the cell on itself. 2956 distinct ones were relaxed. A lattice cluster expansion proposed most of them, by importance sampling, but every energy is the potential's own.

At 300 K, kT = 0.02585 eV. For F1, the 10 largest terms g exp(−ΔE/kT), with ΔE in eV for the cell of 36 atoms above its lowest ordering, and g the number of arrangements that an ordering stands for:
4 × exp(−0.0000/0.02585) = 4
32 × exp(−0.0575/0.02585) = 3.462
8 × exp(−0.0529/0.02585) = 1.033
16 × exp(−0.0759/0.02585) = 0.8485
32 × exp(−0.0978/0.02585) = 0.7267
32 × exp(−0.1053/0.02585) = 0.5455
32 × exp(−0.1084/0.02585) = 0.4839
32 × exp(−0.1102/0.02585) = 0.4501
32 × exp(−0.1111/0.02585) = 0.4353
32 × exp(−0.1143/0.02585) = 0.3851
The other 2946 orderings add 0.9059.
Z = 13.28, so F = −kT ln Z = -0.0669 eV for the cell, or -1.86 meV/atom. The mean ΔE is 0.0582 eV, so S = ln Z + ⟨ΔE⟩/kT = 2.586 + 2.252 = 4.838 k for the cell, against ln 225792840 = 19.235 k for a random arrangement.

The lowest ordering of F1:
C2/c; a 11.373, b 11.376, c 5.406, α 90.0, β 92.1, γ 90.0
Ba 4c 0.250 0.250 0.000
Zn 8f 0.115 0.997 0.749
Zn 4e 0.500 0.122 0.750
Au 4e 0.500 0.109 0.250
Au 8f 0.307 0.958 0.015
Au 8f 0.467 0.322 0.499
Ba has 20 neighbours at 3.32–3.82 Å; Zn has 9 or 11 neighbours at 2.61–3.51 Å (uncounted ones from 3.25); Au has 10 or 11 neighbours at 2.61–3.82 Å (uncounted ones from 3.01).
Volume 19.41 Å³/atom. Energy +0.1 meV/atom.

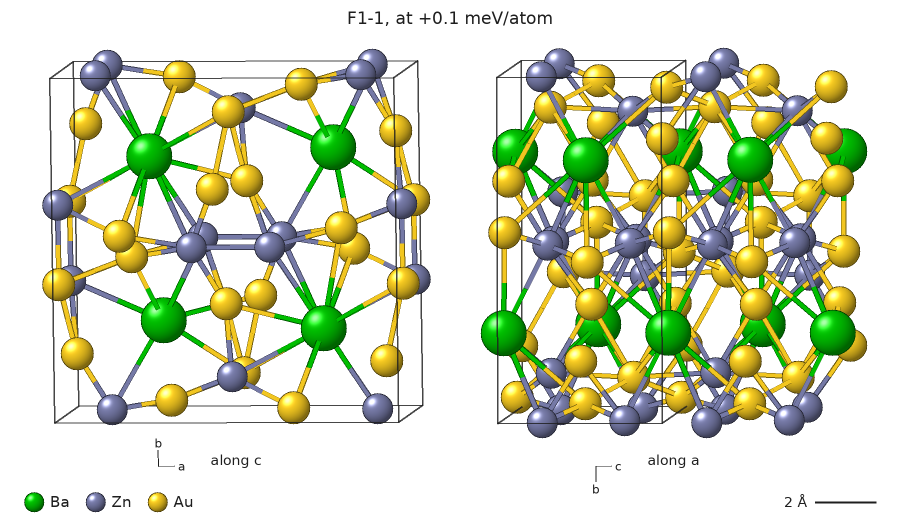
F1-1, at +0.1 meV/atom, seen along c (left) and along a (right), with its conventional cell outlined.

The special quasirandom structure of F1, relaxed:
P1; a 9.659, b 9.723, c 9.791, α 109.2, β 105.5, γ 112.7
Ba 0.238 0.759 0.012
Ba 0.526 0.506 0.498
Ba 0.764 0.270 0.003
Ba 0.980 0.972 0.506
Zn 0.625 0.746 0.112
Zn 0.869 0.986 0.101
Zn 0.867 0.750 0.871
Zn 0.064 0.295 0.364
Zn 0.721 0.064 0.289
Zn 0.468 0.185 0.649
Zn 0.369 0.493 0.116
Zn 0.371 0.261 0.885
Zn 0.498 0.874 0.618
Zn 0.232 0.581 0.304
Zn 0.307 0.466 0.764
Zn 0.301 0.936 0.735
Au 0.509 0.125 0.382
Au 0.597 0.499 0.866
Au 0.990 0.355 0.597
Au 0.761 0.364 0.366
Au 0.740 0.116 0.623
Au 0.437 0.203 0.133
Au 0.812 0.962 0.797
Au 0.088 0.302 0.855
Au 0.667 0.538 0.208
Au 0.794 0.437 0.729
Au 0.124 0.259 0.122
Au 0.997 0.619 0.360
Au 0.126 0.007 0.879
Au 0.261 0.885 0.398
Au 0.244 0.620 0.596
Au 0.530 0.805 0.339
Au 0.924 0.734 0.138
Au 0.551 0.797 0.866
Au 0.187 0.080 0.272
Au 0.979 0.677 0.651
Ba has 18 to 21 neighbours at 3.30–4.90 Å (uncounted ones from 3.84); Zn has 8 to 11 neighbours at 2.53–3.96 Å (uncounted ones from 2.91); Au has 9 to 11 neighbours at 2.53–3.87 Å (uncounted ones from 3.00).
Volume 19.83 Å³/atom. Energy +57.0 meV/atom.

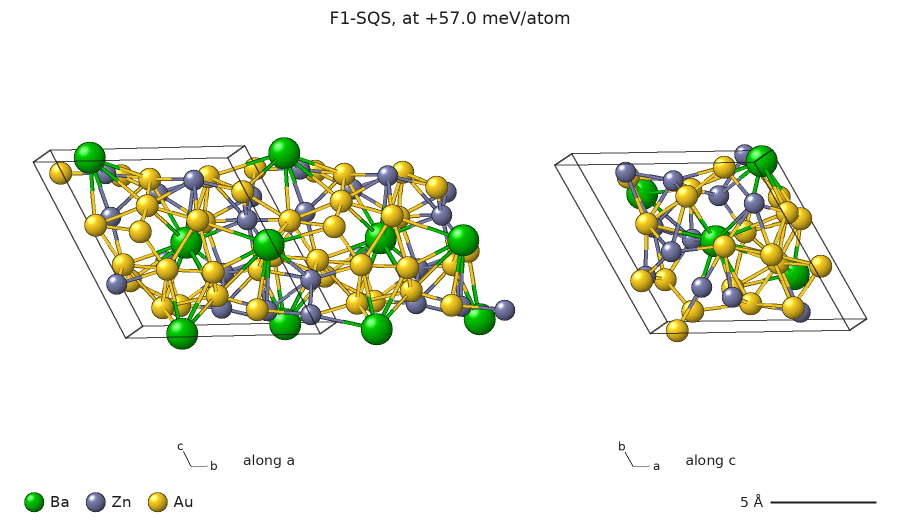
F1-SQS, at +57.0 meV/atom, seen along a (left) and along c (right), with its conventional cell outlined.

## Framework F2

Framework F2 was taken from state S268. In its cell of 36 atoms, Zn and Au share sites, which gives 225792840 arrangements. With the shared sites taken as alike it has space group Pmma, and 16 symmetry operations map the cell on itself. 1106 distinct ones were relaxed. A lattice cluster expansion proposed most of them, by importance sampling, but every energy is the potential's own. In 7 the atoms left the framework as they relaxed.

At 300 K, kT = 0.02585 eV. For F2, the 10 largest terms g exp(−ΔE/kT), with ΔE in eV for the cell of 36 atoms above its lowest ordering, and g the number of arrangements that an ordering stands for:
1 × exp(−0.0000/0.02585) = 1
1 × exp(−0.0004/0.02585) = 0.9848
8 × exp(−0.4544/0.02585) = 1.861e-07
8 × exp(−0.4545/0.02585) = 1.855e-07
8 × exp(−0.4670/0.02585) = 1.143e-07
8 × exp(−0.4671/0.02585) = 1.14e-07
16 × exp(−0.5282/0.02585) = 2.139e-08
16 × exp(−0.5291/0.02585) = 2.066e-08
8 × exp(−0.5330/0.02585) = 8.901e-09
8 × exp(−0.5330/0.02585) = 8.888e-09
The other 1096 orderings add 9.643e-09.
Z = 1.985, so F = −kT ln Z = -0.0177 eV for the cell, or -0.49 meV/atom. The mean ΔE is 0.0002 eV, so S = ln Z + ⟨ΔE⟩/kT = 0.686 + 0.008 = 0.693 k for the cell, against ln 225792840 = 19.235 k for a random arrangement.

At 900 K, kT = 0.07756 eV. For F2, the 10 largest terms g exp(−ΔE/kT), with ΔE in eV for the cell of 36 atoms above its lowest ordering, and g the number of arrangements that an ordering stands for:
1 × exp(−0.0000/0.07756) = 1
1 × exp(−0.0004/0.07756) = 0.9949
8 × exp(−0.4544/0.07756) = 0.02284
8 × exp(−0.4545/0.07756) = 0.02281
8 × exp(−0.4670/0.07756) = 0.01941
8 × exp(−0.4671/0.07756) = 0.01939
16 × exp(−0.5282/0.07756) = 0.01763
16 × exp(−0.5291/0.07756) = 0.01742
8 × exp(−0.5330/0.07756) = 0.00829
8 × exp(−0.5330/0.07756) = 0.008286
The other 1096 orderings add 0.08428.
Z = 2.215, so F = −kT ln Z = -0.0617 eV for the cell, or -1.71 meV/atom. The mean ΔE is 0.0589 eV, so S = ln Z + ⟨ΔE⟩/kT = 0.795 + 0.759 = 1.555 k for the cell, against ln 225792840 = 19.235 k for a random arrangement.

For F2 against temperature: the mean energy and the free energy of the arrangements (meV/atom above the lowest state, without vibrations), their entropy and heat capacity (k per atom), the lowest ordering's share, and the Warren–Cowley parameters of nearest shared sites (Zn-Au), which are negative where unlike neighbours are commoner than by chance. Where the atoms' sizes differ much, that shell can miss the longer bonds, and since the parameters are normalised by the overall composition they can then pass their usual bounds. An ordering's symmetry copies count as arrangements here. A random arrangement's entropy is 0.534 k per atom.
100 K: E +12.2, F +12.1, S 0.019, C 0.000, lowest 51%, α -0.50
200 K: E +12.2, F +11.9, S 0.019, C 0.000, lowest 51%, α -0.49
300 K: E +12.2, F +11.7, S 0.019, C 0.000, lowest 50%, α -0.49
450 K: E +12.2, F +11.5, S 0.019, C 0.001, lowest 50%, α -0.49
600 K: E +12.3, F +11.2, S 0.020, C 0.010, lowest 50%, α -0.49
750 K: E +12.6, F +10.9, S 0.026, C 0.049, lowest 49%, α -0.49
900 K: E +13.9, F +10.5, S 0.043, C 0.161, lowest 45%, α -0.48; 1.2% rests on samples worth 21 independent ones
1050 K: E +17.4, F +9.7, S 0.084, C 0.408, lowest 37%, α -0.46; 7.1% rests on samples worth 32 independent ones
1200 K: E +25.0, F +8.2, S 0.163, C 0.779, lowest 24%, α -0.41; 24% rests on samples worth 53 independent ones
1500 K: E +47.4, F +1.3, S 0.357, C 0.721, lowest 4.8%, α -0.27; 74% rests on samples worth 113 independent ones
1800 K: E +59.8, F -9.3, S 0.445, C 0.295, lowest 0.7%, α -0.19; 93% rests on samples worth 139 independent ones

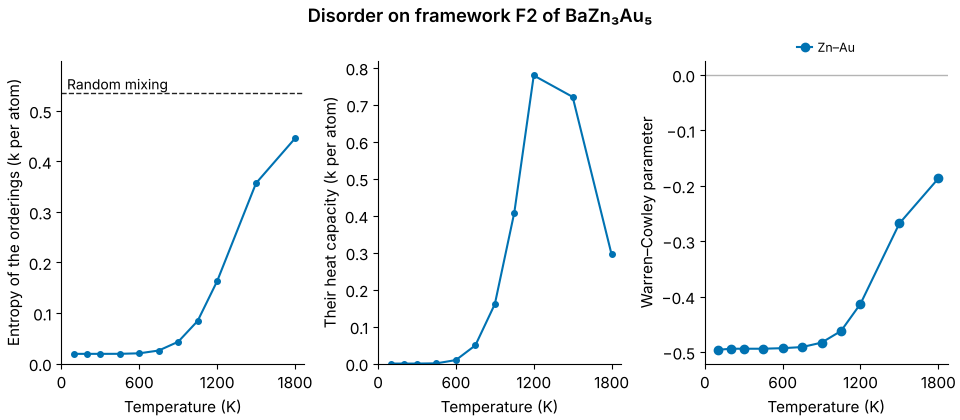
The orderings of framework F2 in equilibrium, without vibrations. Their entropy is 0.019 k per atom at 300 K and 0.043 at 900 K, against 0.534 for random mixing. A negative Warren–Cowley parameter means that unlike neighbours are commoner than by chance.

The lowest ordering of F2:
Pmma; a 10.650, b 4.429, c 7.371, α 90.0, β 90.0, γ 90.0
Ba 2a 0.000 0.000 0.000
Zn 4j 0.883 0.500 0.344
Zn 2e 0.750 0.000 0.649
Au 2c 0.000 0.000 0.500
Au 2f 0.750 0.500 0.035
Au 4j 0.880 0.500 0.704
Au 2e 0.250 0.000 0.709
Ba has 20 neighbours at 3.36–4.43 Å; Zn has 9 or 10 neighbours at 2.56–3.71 Å (uncounted ones from 3.40); Au has 10 to 14 neighbours at 2.56–3.69 Å (uncounted ones from 3.61).
Volume 19.32 Å³/atom. Energy +12.2 meV/atom.

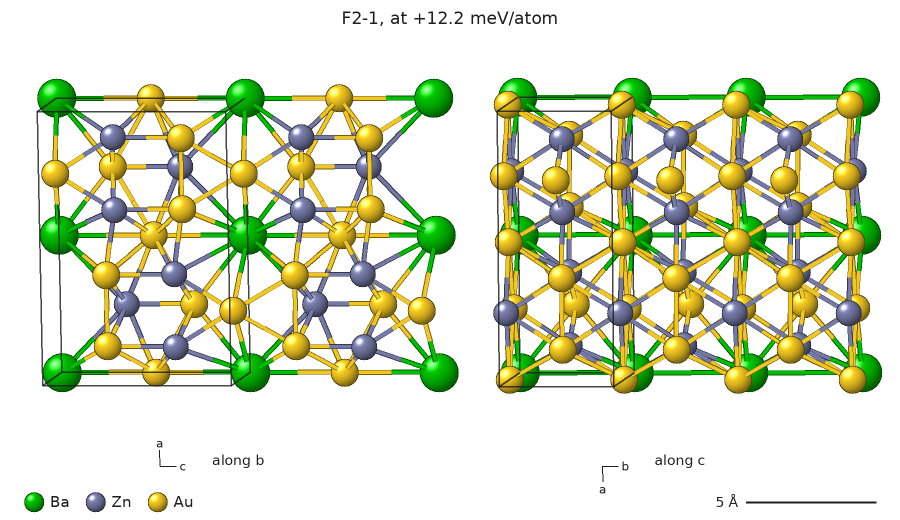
F2-1, at +12.2 meV/atom, seen along b (left) and along c (right), with its conventional cell outlined.

The special quasirandom structure of F2, relaxed:
P1; a 8.340, b 8.938, c 11.545, α 100.5, β 103.4, γ 115.5
Ba 0.006 0.993 0.008
Ba 0.270 0.264 0.518
Ba 0.512 0.520 0.014
Ba 0.722 0.736 0.467
Zn 0.368 0.025 0.895
Zn 0.122 0.459 0.107
Zn 0.715 0.996 0.741
Zn 0.097 0.082 0.754
Zn 0.566 0.212 0.758
Zn 0.730 0.074 0.370
Zn 0.773 0.404 0.634
Zn 0.841 0.474 0.249
Zn 0.024 0.555 0.517
Zn 0.660 0.651 0.750
Zn 0.010 0.321 0.866
Zn 0.950 0.234 0.233
Au 0.213 0.546 0.361
Au 0.252 0.932 0.645
Au 0.310 0.035 0.277
Au 0.234 0.727 0.984
Au 0.508 0.014 0.515
Au 0.333 0.351 0.242
Au 0.523 0.823 0.867
Au 0.105 0.800 0.391
Au 0.405 0.697 0.610
Au 0.997 0.690 0.133
Au 0.411 0.772 0.245
Au 0.831 0.521 0.879
Au 0.624 0.957 0.117
Au 0.168 0.523 0.740
Au 0.757 0.226 0.989
Au 0.916 0.937 0.266
Au 0.659 0.338 0.395
Au 0.901 0.176 0.612
Au 0.502 0.204 0.126
Au 0.006 0.751 0.751
Ba has 17 to 20 neighbours at 3.27–4.83 Å (uncounted ones from 3.85); Zn has 8 to 11 neighbours at 2.52–3.94 Å (uncounted ones from 2.90); Au has 9 to 13 neighbours at 2.52–3.98 Å (uncounted ones from 3.02).
Volume 19.87 Å³/atom. Energy +98.6 meV/atom.

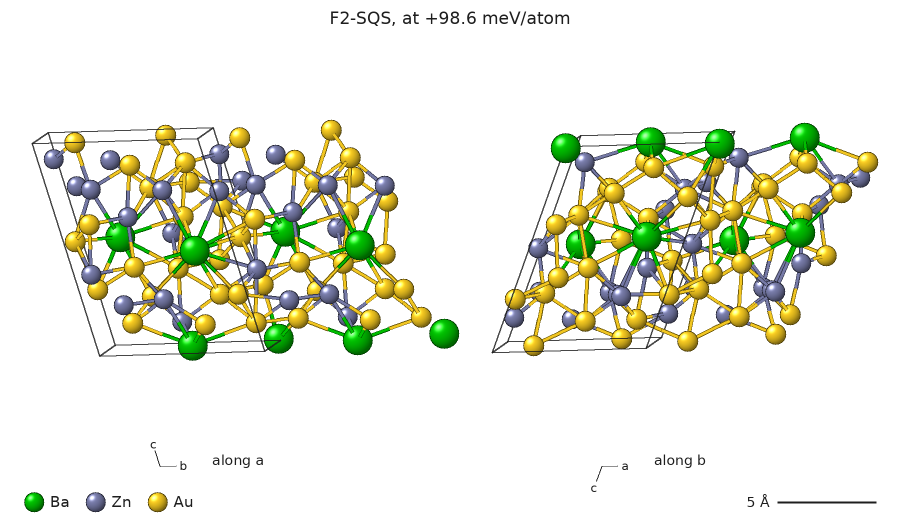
F2-SQS, at +98.6 meV/atom, seen along a (left) and along b (right), with its conventional cell outlined.

## Framework F3

Framework F3 was taken from state S477. In its cell of 54 atoms, Zn and Au share sites, which gives 7309837001104 arrangements. With the shared sites taken as alike it has space group P1, and 1 symmetry operations map the cell on itself. 1904 distinct ones were relaxed. A lattice cluster expansion proposed most of them, by importance sampling, but every energy is the potential's own. In 655 the atoms left the framework as they relaxed.

At 300 K, kT = 0.02585 eV. For F3, the 10 largest terms g exp(−ΔE/kT), with ΔE in eV for the cell of 54 atoms above its lowest ordering, and g the number of arrangements that an ordering stands for:
1 × exp(−0.0000/0.02585) = 1
1 × exp(−0.0849/0.02585) = 0.03749
1 × exp(−0.0862/0.02585) = 0.03558
1 × exp(−0.0872/0.02585) = 0.03427
1 × exp(−0.0877/0.02585) = 0.03356
1 × exp(−0.1014/0.02585) = 0.01979
1 × exp(−0.1019/0.02585) = 0.01942
1 × exp(−0.1035/0.02585) = 0.01824
1 × exp(−0.1042/0.02585) = 0.01779
1 × exp(−0.1069/0.02585) = 0.01602
The other 1894 orderings add 0.09489.
Z = 1.327, so F = −kT ln Z = -0.0073 eV for the cell, or -0.14 meV/atom. The mean ΔE is 0.0266 eV, so S = ln Z + ⟨ΔE⟩/kT = 0.283 + 1.030 = 1.313 k for the cell, against ln 7309837001104 = 29.620 k for a random arrangement.

At 900 K, kT = 0.07756 eV. For F3, the 10 largest terms g exp(−ΔE/kT), with ΔE in eV for the cell of 54 atoms above its lowest ordering, and g the number of arrangements that an ordering stands for:
1 × exp(−0.0000/0.07756) = 1
1 × exp(−0.0849/0.07756) = 0.3347
1 × exp(−0.0862/0.07756) = 0.3289
1 × exp(−0.0872/0.07756) = 0.3248
1 × exp(−0.0877/0.07756) = 0.3226
1 × exp(−0.1014/0.07756) = 0.2705
1 × exp(−0.1019/0.07756) = 0.2688
1 × exp(−0.1035/0.07756) = 0.2632
1 × exp(−0.1042/0.07756) = 0.261
1 × exp(−0.1069/0.07756) = 0.2521
The other 1894 orderings add 6.513.
Z = 10.14, so F = −kT ln Z = -0.1797 eV for the cell, or -3.33 meV/atom. The mean ΔE is 0.1619 eV, so S = ln Z + ⟨ΔE⟩/kT = 2.316 + 2.087 = 4.404 k for the cell, against ln 7309837001104 = 29.620 k for a random arrangement.

For F3 against temperature: the mean energy and the free energy of the arrangements (meV/atom above the lowest state, without vibrations), their entropy and heat capacity (k per atom), the lowest ordering's share, and the Warren–Cowley parameters of nearest shared sites (Zn-Au), which are negative where unlike neighbours are commoner than by chance. Where the atoms' sizes differ much, that shell can miss the longer bonds, and since the parameters are normalised by the overall composition they can then pass their usual bounds. An ordering's symmetry copies count as arrangements here. A random arrangement's entropy is 0.549 k per atom.
100 K: E 0.0, F 0.0, S 0.000, C 0.000, lowest 100%, α -0.28; 100% has left the framework
200 K: E +0.1, F 0.0, S 0.005, C 0.026, lowest 96%, α -0.28; 100% has left the framework
300 K: E +0.5, F -0.1, S 0.024, C 0.066, lowest 75%, α -0.28; 100% has left the framework
450 K: E +1.4, F -0.6, S 0.052, C 0.060, lowest 41%, α -0.28; 100% has left the framework
600 K: E +2.0, F -1.4, S 0.066, C 0.041, lowest 23%, α -0.28; 100% has left the framework
750 K: E +2.5, F -2.3, S 0.074, C 0.033, lowest 14%, α -0.28; 100% has left the framework
900 K: E +3.0, F -3.3, S 0.082, C 0.063, lowest 10%, α -0.28; 99% has left the framework
1050 K: E +5.2, F -4.5, S 0.107, C 0.352, lowest 6.8%, α -0.28; 92% has left the framework; 7.7% rests on samples worth 13 independent ones
1200 K: E +14.4, F -6.4, S 0.201, C 1.074, lowest 3.5%, α -0.26; 61% has left the framework; 39% rests on samples worth 17 independent ones
1500 K: E +36.4, F -14.6, S 0.394, C 0.436, lowest 0.2%, α -0.21; 5.7% has left the framework; 94% rests on samples worth 33 independent ones
1800 K: E +43.6, F -25.5, S 0.446, C 0.192, lowest under 0.05%, α -0.19; 100% rests on samples worth 44 independent ones

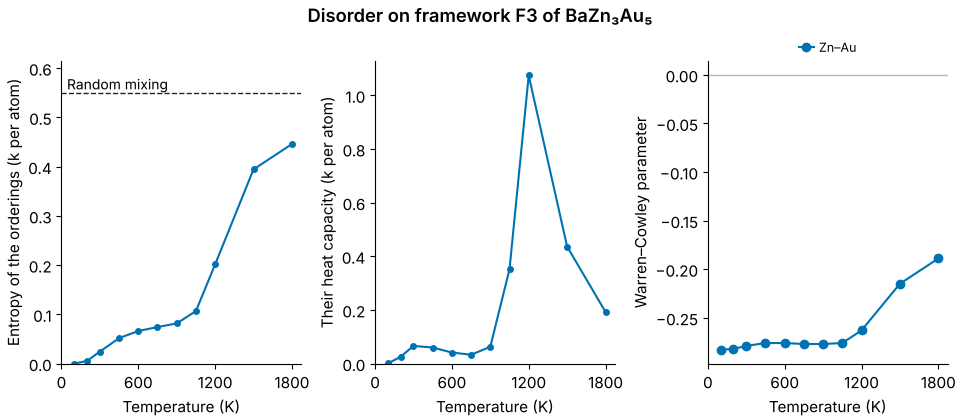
The orderings of framework F3 in equilibrium, without vibrations. Their entropy is 0.024 k per atom at 300 K and 0.082 at 900 K, against 0.549 for random mixing. A negative Warren–Cowley parameter means that unlike neighbours are commoner than by chance; up to 100% of the weight is on orderings that left the framework.

The lowest ordering of F3:
P1; a 5.421, b 8.024, c 24.065, α 90.0, β 89.5, γ 88.3
Ba 0.015 0.499 0.335
Ba 0.506 0.010 0.173
Ba 0.990 0.514 0.665
Ba 0.524 0.989 0.497
Ba 0.036 0.484 0.006
Ba 0.513 0.998 0.835
Zn 0.766 0.883 0.038
Zn 0.763 0.375 0.128
Zn 0.275 0.877 0.039
Zn 0.769 0.122 0.297
Zn 0.265 0.617 0.203
Zn 0.769 0.612 0.203
Zn 0.766 0.383 0.467
Zn 0.261 0.876 0.373
Zn 0.752 0.122 0.631
Zn 0.262 0.116 0.633
Zn 0.261 0.388 0.467
Zn 0.264 0.624 0.543
Zn 0.762 0.380 0.797
Zn 0.256 0.880 0.711
Zn 0.773 0.118 0.959
Zn 0.267 0.617 0.874
Zn 0.256 0.388 0.795
Zn 0.772 0.609 0.875
Au 0.267 0.110 0.299
Au 0.268 0.385 0.128
Au 0.021 0.756 0.122
Au 0.538 0.200 0.051
Au 0.536 0.658 0.097
Au 0.000 0.851 0.255
Au 0.504 0.747 0.285
Au 0.021 0.120 0.084
Au 0.513 0.375 0.251
Au 0.000 0.286 0.218
Au 0.764 0.889 0.371
Au 0.759 0.614 0.542
Au 0.030 0.710 0.452
Au 0.526 0.252 0.385
Au 0.517 0.624 0.419
Au 0.006 0.878 0.587
Au 0.490 0.798 0.619
Au 0.030 0.149 0.416
Au 0.492 0.340 0.572
Au 0.007 0.244 0.549
Au 0.758 0.892 0.709
Au 0.270 0.105 0.962
Au 0.011 0.708 0.788
Au 0.514 0.245 0.716
Au 0.511 0.644 0.766
Au 0.003 0.833 0.933
Au 0.513 0.751 0.955
Au 0.024 0.164 0.738
Au 0.517 0.354 0.905
Au 0.017 0.289 0.883
Ba has 20 neighbours at 3.28–3.90 Å; Zn has 9 or 11 neighbours at 2.58–3.69 Å (uncounted ones from 3.20); Au has 9 to 12 neighbours at 2.58–3.90 Å (uncounted ones from 2.93).
Volume 19.37 Å³/atom. Energy 0.0 meV/atom.

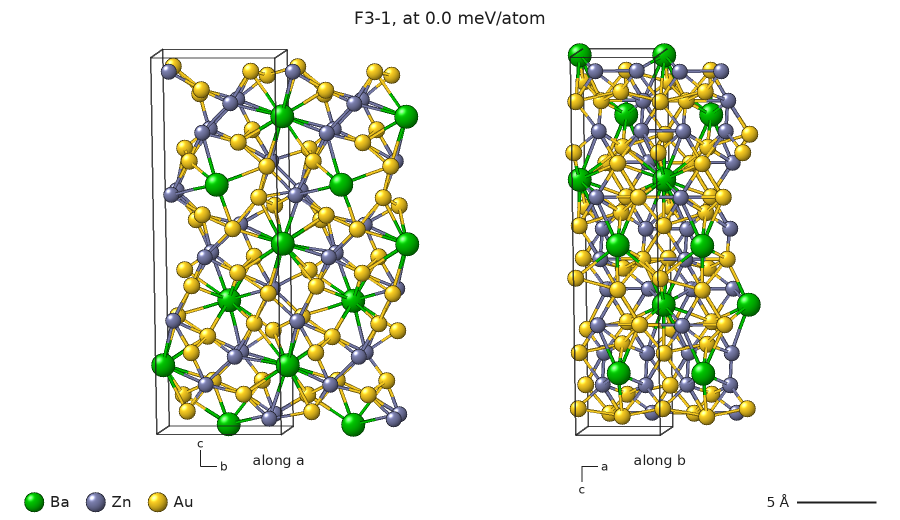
F3-1, at 0.0 meV/atom, seen along a (left) and along b (right), with its conventional cell outlined.

The special quasirandom structure of F3, relaxed:
P1; a 5.398, b 8.134, c 24.563, α 94.7, β 92.8, γ 90.3
Ba 0.941 0.438 0.664
Ba 0.470 0.999 0.828
Ba 0.123 0.603 0.325
Ba 0.392 0.888 0.508
Ba 0.978 0.574 0.992
Ba 0.557 0.078 0.164
Zn 0.220 0.383 0.875
Zn 0.715 0.584 0.794
Zn 0.217 0.584 0.795
Zn 0.463 0.331 0.748
Zn 0.122 0.483 0.455
Zn 0.643 0.322 0.531
Zn 0.610 0.504 0.420
Zn 0.895 0.622 0.544
Zn 0.427 0.550 0.589
Zn 0.633 0.956 0.381
Zn 0.922 0.062 0.587
Zn 0.302 0.468 0.195
Zn 0.258 0.147 0.034
Zn 0.766 0.150 0.034
Zn 0.275 0.669 0.115
Zn 0.614 0.283 0.289
Zn 0.596 0.736 0.231
Zn 0.518 0.406 0.076
Au 0.240 0.912 0.955
Au 0.734 0.915 0.953
Au 0.207 0.070 0.703
Au 0.709 0.076 0.706
Au 0.711 0.372 0.867
Au 0.970 0.762 0.866
Au 0.489 0.300 0.963
Au 0.466 0.659 0.894
Au 0.958 0.808 0.746
Au 0.449 0.659 0.710
Au 0.990 0.196 0.936
Au 0.996 0.281 0.782
Au 0.174 0.804 0.626
Au 0.140 0.322 0.542
Au 0.680 0.811 0.626
Au 0.147 0.968 0.387
Au 0.894 0.273 0.376
Au 0.457 0.176 0.614
Au 0.877 0.753 0.445
Au 0.404 0.234 0.434
Au 0.870 0.094 0.474
Au 0.374 0.974 0.288
Au 0.868 0.980 0.286
Au 0.765 0.657 0.123
Au 0.790 0.450 0.209
Au 0.101 0.782 0.206
Au 0.022 0.926 0.084
Au 0.512 0.849 0.050
Au 0.136 0.249 0.255
Au 0.040 0.348 0.106
Ba has 11 to 20 neighbours at 3.22–3.94 Å (uncounted ones from 3.74); Zn has 7 to 11 neighbours at 2.50–4.07 Å (uncounted ones from 2.86); Au has 7 to 12 neighbours at 2.50–3.96 Å (uncounted ones from 2.87).
Volume 19.88 Å³/atom. Energy +68.6 meV/atom.

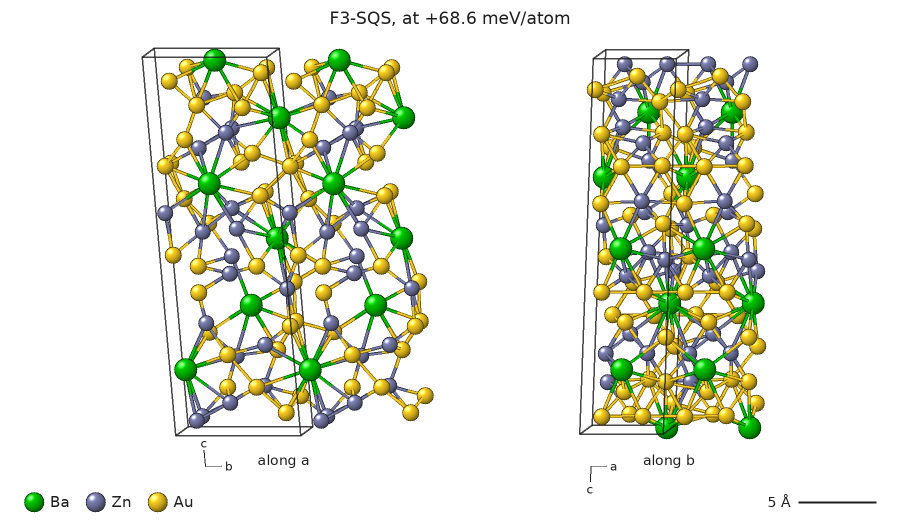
F3-SQS, at +68.6 meV/atom, seen along a (left) and along b (right), with its conventional cell outlined.

## Competing phases

170 phases of these elements were relaxed in the same potential. They are known or predicted structures, some with an element swapped. The lowest mixture of them with the composition BaZn3Au5, by shares of the atoms, with formation energies in eV per atom:
0.2222 of ZnAu (P213), -0.2486
0.3333 of BaZn2Au3 (Cmcm), -0.5069
0.4444 of BaZn2Au5 (Pnma), -0.4292
The mixture's formation energy is -0.4150 and that of the lowest state of BaZn3Au5 is -0.3916 eV per atom, so the crystal lies 23.4 meV/atom above the mixture at 0 K, without zero-point energy. At 0 K in this potential, BaZn3Au5 is unstable against decomposition into ZnAu, BaZn2Au3 and BaZn2Au5. A competing phase that the list lacks would raise that height.

Other phases, with the space group that each started in, its formation energy in eV per atom and its height in meV per atom above that mixture's plane:
ZnAu (Pm-3m) -0.245, +4
ZnAu (P31m) -0.245, +4
ZnAu (Pmma) -0.245, +4
Ba2Zn3Au6 (R-3c) -0.518, +8
Zn3Au5 (Ibam) -0.213, +22
Zn3Au4 (R-3) -0.219, +22
Zn2Au3 (Fdd2) -0.215, +23
Zn3Au2 (Cmcm) -0.234, +26
Zn4Au3 (Immm) -0.224, +32
Ba2Zn5Au5 (Amm2) -0.483, +33
BaZn4Au9 (I4/mcm) -0.311, +33
Zn5Au4 (P-1) -0.220, +34
Zn6Au5 (Immm) -0.219, +34
ZnAu2 (Cmcm) -0.190, +42
Zn4Au5 (P63/mcm) -0.200, +43
Zn2Au (Pnma) -0.222, +44
ZnAu2 (Immm) -0.185, +46
Zn4Au9 (I4/m) -0.178, +50
ZnAu2 (I4/mmm) -0.179, +52
BaZn6Au4 (P-6m2) -0.351, +52
Zn3Au7 (C2/m) -0.173, +55
Zn8Au5 (I-43m) -0.206, +55
Zn5Au6 (P63/mcm) -0.188, +56
BaAu5 (P6/mmm) -0.415, +57
Ba2Zn12Au7 (P-6) -0.355, +58
ZnAu3 (Cmce) -0.163, +59
ZnAu3 (I41/acd) -0.163, +59
BaZn4Au8 (I4/mmm) -0.295, +61
Zn3Au8 (C2/m) -0.159, +66
ZnAu3 (Cmcm) -0.156, +66
Zn5Au3 (I4/mcm) -0.196, +66
Zn5Au7 (C2/m) -0.174, +66
BaZn3Au9 (C2/m) -0.281, +66
Ba2Zn3Au5 (Ibam) -0.492, +67
BaAu2 (P6/mmm) -0.680, +68
Zn2Au5 (C2/c) -0.157, +69
ZnAu3 (P63/mmc) -0.152, +71
Zn3Au (Pm-3n) -0.199, +75
BaZn2Au2 (P4/nmm) -0.493, +76
BaZn3Au2 (Cmcm) -0.448, +77
Ba2Zn3Au9 (C222) -0.374, +82
Zn7Au5 (C2/m) -0.171, +86
Zn8Au3 (C2/m) -0.178, +95
Zn3Au (P63/mmc) -0.178, +96
Zn3Au13 (P4mm) -0.118, +98
Zn7Au3 (C2/m) -0.171, +98
BaAu3 (Pnma) -0.510, +100
Zn3Au (P63cm) -0.173, +102
Zn3Au (P-3c1) -0.170, +104
ZnAu4 (Pnma) -0.113, +104
ZnAu5 (Cmmm) -0.106, +107
Zn5Au2 (C2/c) -0.162, +109
Ba3Au8 (Immm) -0.537, +111
BaZn9Au2 (I41/amd) -0.299, +113
Zn2Au7 (P-3m1) -0.104, +115
BaZnAu11 (C2/m) -0.215, +117
Ba2Au17 (R-3m) -0.250, +120
BaZn3Au2 (C2/m) -0.403, +121
ZnAu5 (P-62m) -0.090, +124
ZnAu5 (R32) -0.089, +124
BaAu5 (F-43m) -0.342, +130
ZnAu8 (C2/m) -0.071, +137
ZnAu7 (Fm-3m) -0.071, +138
Ba3Au5 (Cmcm) -0.677, +140
ZnAu4 (R-3m) -0.075, +142
BaAu4 (I4/mmm) -0.384, +144
Ba2ZnAu3 (Fmmm) -0.620, +145
Zn5Au (P-62m) -0.132, +151
Ba2Zn5Au3 (Ibam) -0.427, +153
Ba2Zn2Au3 (Cmcm) -0.543, +156
Zn4Au (I4/m) -0.121, +159
ZnAu6 (R-3m) -0.051, +160
BaAu11 (I41/amd) -0.174, +160
BaAu12 (I4/mmm) -0.163, +161
BaAu13 (Fm-3c) -0.150, +164
Ba3Zn2Au4 (C2/m) -0.596, +175
Ba2Au3 (Cmcm) -0.671, +187
Zn13Au3 (Amm2) -0.094, +187
Zn2Au13 (P-1) -0.017, +193
Au (Fm-3m) 0.000, +196
Au (Immm) 0.000, +196
Au (P63/mmc) 0.008, +204
Au (Cmcm) 0.008, +204
BaZn13 (Fm-3c) -0.190, +221
Ba3Au4 (Immm) -0.674, +231
Zn7Au (Fm-3m) -0.049, +239
Zn8Au (I4/mmm) -0.049, +240
BaZnAu (P63/mmc) -0.538, +244
BaZn11 (I41/amd) -0.186, +245
Zn15Au (P-6m2) -0.041, +253
Ba3Au4 (R-3) -0.648, +257
Ba4Au5 (Amm2) -0.672, +259
Ba5Au6 (Cmmm) -0.672, +276
Ba3Zn2Au3 (Cmcm) -0.550, +293
Ba2Zn17 (R-3m) -0.165, +299
Zn (P63/mmc) 0.000, +301
Ba2ZnAu2 (C2/m) -0.574, +305
Zn (R-3m) 0.007, +308
Ba3ZnAu3 (C2/m) -0.602, +319
BaZn5 (Cmcm) -0.238, +321
BaZn5 (Pnma) -0.237, +322
Zn (Fm-3m) 0.024, +325
BaAu (Pnma) -0.679, +345
BaAu (P21/m) -0.678, +346
BaAu (Cmcm) -0.678, +346
BaAu (Pm-3m) -0.661, +363
BaZn5 (P6/mmm) -0.191, +369
Ba3Zn4Au2 (C2/m) -0.424, +370
BaZn4 (I4/mmm) -0.197, +414
Ba3Zn3Au2 (Cmcm) -0.442, +414
Ba2Zn3Au (Fmmm) -0.367, +433
Ba3Zn2Au2 (Immm) -0.482, +453
Ba3Zn11 (Immm) -0.171, +462
Ba4ZnAu3 (Pmm2) -0.555, +481
BaZn3 (Pmmn) -0.202, +487
Ba6Au5 (Immm) -0.601, +498
Ba5Au4 (P21/c) -0.613, +502
Ba2Zn2Au (C2/m) -0.386, +514
Ba3Zn8 (Immm) -0.204, +520
Ba3ZnAu2 (Pnma) -0.508, +533
BaZn3 (P63/mmc) -0.155, +533
Ba4Au3 (C2/m) -0.545, +596
BaZn2 (Imma) -0.212, +606
BaZn2 (C2/c) -0.212, +606
Ba7Au5 (C2/m) -0.552, +610
BaZn2 (P6/mmm) -0.207, +611
Ba3Au2 (R-3) -0.569, +620
Ba2ZnAu (R3m) -0.429, +620
BaZn2 (P63/mmc) -0.187, +630
Ba8Au5 (C2/m) -0.504, +710
Ba5Au3 (I4/mcm) -0.517, +713
Ba2Zn3 (Immm) -0.196, +724
Ba7ZnAu4 (Cm) -0.443, +727
Ba4ZnAu2 (Cm) -0.422, +735
Ba4Zn3Au (Pmm2) -0.300, +763
Ba5Zn4Au (P4/mmm) -0.278, +788
Ba3Zn4 (Cmcm) -0.169, +796
Ba6Zn5Au (Cmmm) -0.260, +808
Ba2Au (Pbca) -0.471, +828
Ba5Zn6 (Cmmm) -0.174, +832
Ba2Au (Fd-3m) -0.450, +849
Ba3ZnAu (P21/m) -0.336, +874
BaZn (Pm-3m) -0.185, +891
BaZn (P63/mmc) -0.170, +905
BaZn (Cmcm) -0.167, +908
BaZn (Pnma) -0.167, +909
Ba5Zn4 (C2/m) -0.130, +1032
Ba4Zn3 (R-3m) -0.118, +1068
Ba3Zn2 (P4/mmm) -0.146, +1085
Ba5Zn3 (P4/mmm) -0.154, +1116
Ba5Zn3 (I4/mcm) -0.115, +1155
Ba2Zn (I4/mmm) -0.147, +1188
Ba4Au (Pm-3m) -0.276, +1244
Ba5Zn2 (C2/c) -0.077, +1331
Ba3Zn (P4/mmm) -0.094, +1369
Ba6Au (Pnma) -0.197, +1417
Ba3Zn (Imm2) -0.037, +1426
Ba13Au2 (P-1) -0.183, +1447
Ba4Zn (I4/mmm) -0.068, +1473
Ba5Zn (P4/mmm) -0.052, +1540
Ba (Im-3m) 0.000, +1851
Ba (Cmcm) 0.000, +1851
Ba (Fm-3m) 0.013, +1863

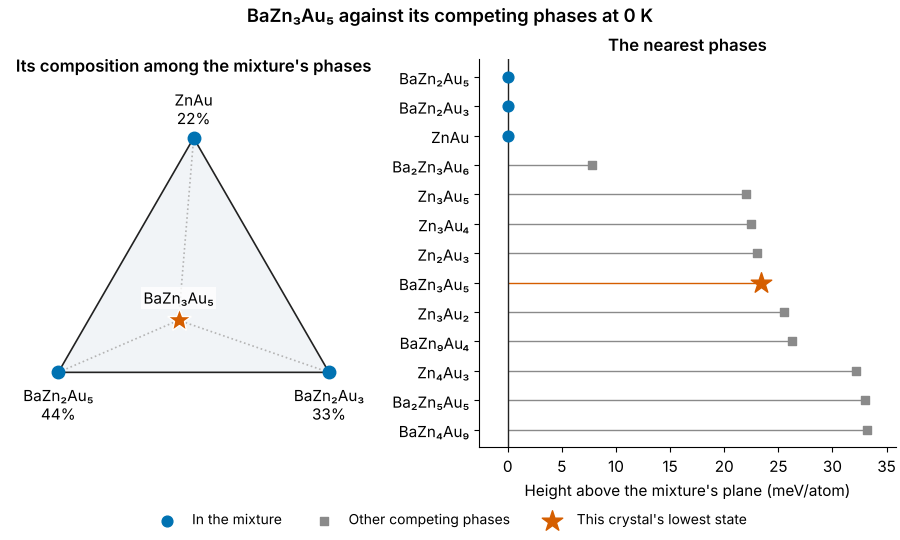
At 0 K the lowest state of BaZn3Au5 lies 23.4 meV/atom above the lowest mixture of the competing phases that were tried, which by shares of the atoms is 44% BaZn2Au5, 33% BaZn2Au3 and 22% ZnAu. On the right, the lowest form of each nearby phase is set against a plane through the mixture's energies.

## The polymorphs against temperature

A polymorph is one ordered structure, or one framework with all its orderings, and states of nearly the same structure count as one. Its free energy is its static energy, with the free energy of its own orderings if it has any, plus harmonic vibrations, which for a framework are interpolated between those of up to three orderings. The symmetry copies of a framework's lowest ordering don't count as entropy in it, though some may remain where its symmetry wasn't found. Polymorphs don't mix: at each temperature the crystal takes the one of lowest free energy. The harmonic estimate flatters floppy frameworks, above all when hot, and knows nothing of melting. Orderings are worked out for only a few frameworks at most, so any other polymorph has no entropy of mixing, and its free energy is an upper bound.

The polymorphs in order of free energy at 300 K, with the space group (at a tolerance of its own, so it can differ from the other tables') and the volume in Å³/atom of the lowest state, and the energy in meV per atom above the products: static, and then the free energy at 100, 300, 600 and 900 K:
F1, P1, 19.37: +23.4; +23.1, +23.2, +19.5, +12.6 (orderings of one framework; vibrations borrowed from the most alike state)
S248, P1, 19.92: +35.1; +35.0, +35.9, +37.5, +40.1
F2, Pmma, 19.32: +35.6; +35.2, +36.0, +37.2, +39.0 (orderings of one framework)
F3, P1, 19.50: +38.0; +37.6, +36.5, +34.4, +30.6 (orderings of one framework)
S606, P1, 19.77: +40.0; +39.4, +38.9, +37.3, +36.7 (its lowest state is S541)
S528, Pbcm, 19.28: +39.8; +39.4, +40.4, +42.0, +43.2
S603, Pna21, 19.57: +41.3; +40.8, +41.4, +42.4, +44.4
S564, P1, 19.77: +40.3; +40.4, +41.9, +44.1, +47.5 (vibrations borrowed from the most alike state)
S675, Pmc21, 19.31: +43.3; +42.6, +43.0, +43.6, +45.3
S823, I41md, 19.27: +46.5; +44.7, +43.0, +40.5, +39.1
S788, Cmcm, 19.31: +44.3; +43.3, +43.1, +41.6, +41.0 (its lowest state is S720)
S715, P2, 19.26: +43.6; +42.9, +43.2, +43.2, +44.2 (its lowest state is S684)
S724, Pc, 19.31: +44.4; +43.9, +44.6, +45.7, +47.8 (vibrations borrowed from the most alike state)
S883, P42/nmc, 19.31: +47.5; +46.0, +45.2, +43.8, +43.4
S900, P1, 19.28: +48.0; +46.5, +45.6, +44.2, +43.8
S924, I-4m2, 19.30: +48.6; +47.0, +45.9, +44.2, +43.5

Would BaZn3Au5 split into other compounds? At each temperature in K, its lowest polymorph, that polymorph's free energy in meV per atom above the products', so that it splits where this is positive, and the reaction:
0 (static): S1, +23.4; 2 BaZn3Au5 → 2 ZnAu + BaZn2Au3 + BaZn2Au5
100: F1, +23.1; 2 BaZn3Au5 → BaZn2Au3 + BaZn2Au5 + 2 ZnAu
200: F1, +23.4; 2 BaZn3Au5 → BaZn2Au3 + BaZn2Au5 + 2 ZnAu
300: F1, +23.2; 2 BaZn3Au5 → BaZn2Au3 + BaZn2Au5 + 2 ZnAu
450: F1, +21.8; 2 BaZn3Au5 → BaZn2Au3 + BaZn2Au5 + 2 ZnAu
600: F1, +19.5; 2 BaZn3Au5 → BaZn2Au3 + BaZn2Au5 + 2 ZnAu
750: F1, +16.2; 3 BaZn3Au5 → Ba2Zn3Au6 + BaZn2Au5 + 4 ZnAu
900: F1, +12.6; 3 BaZn3Au5 → Ba2Zn3Au6 + BaZn2Au5 + 4 ZnAu

In this potential, at 100, 200, 300, 450 and 600 K BaZn3Au5 is unstable, and would split into BaZn2Au3, BaZn2Au5 and ZnAu; at 750 and 900 K it is unstable, and would split into Ba2Zn3Au6, BaZn2Au5 and ZnAu. The products are the lowest mixture of the competing phases at each temperature, as ordered harmonic solids or ideal gases at 1 bar. There are no liquids, so a temperature at which a gas appears is rough. They form no solid solutions, which flatters a hot crystal. Nothing here says how fast it would split. Among the products at 0 K, ZnAu and BaZn2Au5 came from a known structure with an element swapped.

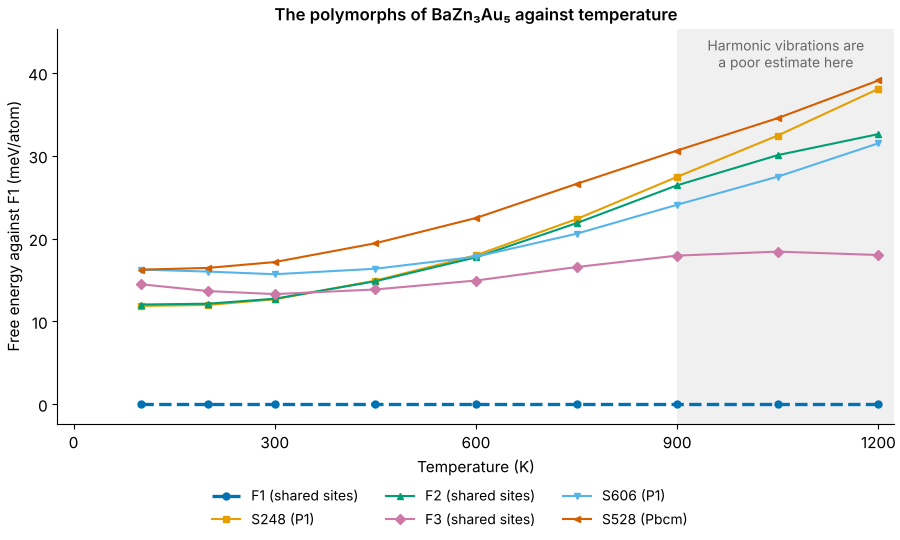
The free energies of the 6 polymorphs that come nearest to the lowest at some temperature up to 900 K, each with harmonic vibrations and any orderings of its own. The lowest is F1 from 100 to 900 K. The next is S248 at 300 K, 12.7 meV/atom higher, and F3 at 900 K, 17.9 meV/atom higher. Dashed lines are rough: F1 has a like state's vibrations.

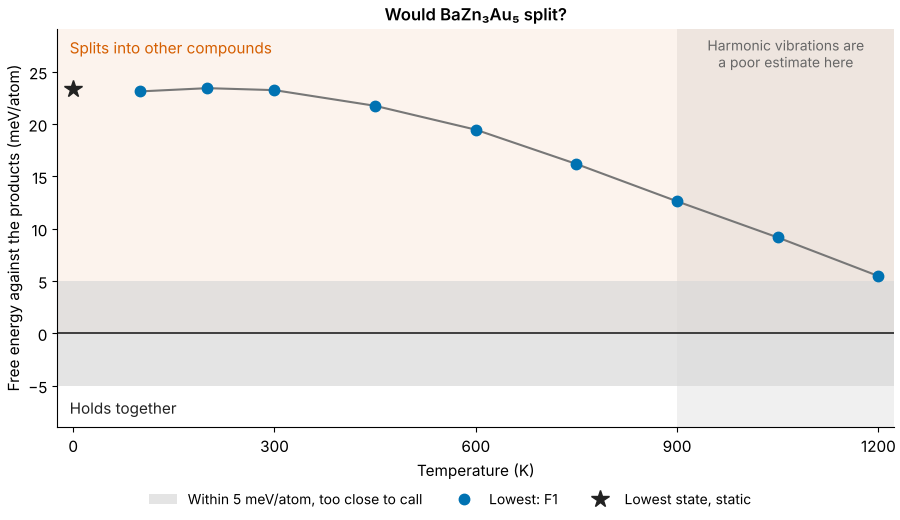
The free energy of the lowest polymorph against the lowest products at each temperature, in the learned potential with harmonic vibrations on both sides. It lies at +23.2 meV/atom at 300 K and +12.6 at 900 K. The products are BaZn2Au3, BaZn2Au5 and ZnAu at 300 K, and Ba2Zn3Au6, BaZn2Au5 and ZnAu at 900 K. By 1200 K they are BaAu2 and ZnAu. They form no solid solutions, and nothing is allowed to melt.
